# Local structure and the atoms' vibrations: K2Tl2Ag2Sn9Au3Cl27, polymorph S6

The nominal charges in K2Tl2Ag2Sn9Au3Cl27 are K +1, Tl +1, Ag +1, Sn +2, Au +1 and Cl -1.

The phonons here are calculated in the learned interatomic potential that was used for the structure search.

Total scattering and X-ray absorption fine structure see distances between atoms, blurred by vibration. Neighbours tend to move together, so the blur is less than their separate motions would give. For two atoms joined by the unit vector d, the mean square relative displacement is σ² = d·U₁·d + d·U₂·d − 2⟨(d·u₁)(d·u₂)⟩, where U is an atom's own mean square displacement and the last term is summed over all the phonons with their phases.

## Polymorph S6

The phonons are the learned potential's, from a supercell of 1575 atoms and a mesh of 8×8×6 wave vectors. Distances are those of its static structure, with no thermal expansion.

### Near contacts

Each row is a set of contacts that symmetry makes equal, in the first shell of its two elements. Two elements are listed if their shortest distance is within 1.25 times the larger of their nearest-neighbour distances. A shell ends at the widest gap in their distances that begins within 1.35 times the shortest. σ² is in Å². The last column is the share of the two atoms' separate motion at 300 K that their moving together removes.

| Pair | Length (Å) | In the primitive cell | σ² at 20 K | σ² at 100 K | σ² at 200 K | σ² at 300 K | σ² at 450 K | σ² at 600 K | Correlation |
| --- | --- | --- | --- | --- | --- | --- | --- | --- | --- |
| K–Cl | 3.044 | 1 | 0.0058 | 0.0082 | 0.0136 | 0.0195 | 0.0287 | 0.0379 | 77% |
| K–Cl | 3.094 | 1 | 0.0065 | 0.0096 | 0.0162 | 0.0234 | 0.0345 | 0.0458 | 75% |
| K–Cl | 3.120 | 1 | 0.0066 | 0.0101 | 0.0173 | 0.0251 | 0.0371 | 0.0492 | 67% |
| K–Cl | 3.138 | 1 | 0.0071 | 0.0108 | 0.0186 | 0.0271 | 0.0400 | 0.0531 | 67% |
| K–Cl | 3.144 | 1 | 0.0074 | 0.0114 | 0.0198 | 0.0288 | 0.0426 | 0.0566 | 76% |
| K–Cl | 3.204 | 1 | 0.0080 | 0.0138 | 0.0246 | 0.0360 | 0.0534 | 0.0710 | 58% |
| K–Cl | 3.209 | 1 | 0.0078 | 0.0132 | 0.0234 | 0.0342 | 0.0507 | 0.0673 | 55% |
| K–Cl | 3.211 | 1 | 0.0081 | 0.0133 | 0.0235 | 0.0343 | 0.0509 | 0.0676 | 64% |
| K–Cl | 3.259 | 1 | 0.0085 | 0.0152 | 0.0274 | 0.0403 | 0.0598 | 0.0795 | 48% |
| K–Cl | 3.261 | 1 | 0.0084 | 0.0145 | 0.0259 | 0.0380 | 0.0564 | 0.0750 | 50% |
| K–Cl | 3.267 | 1 | 0.0096 | 0.0186 | 0.0341 | 0.0503 | 0.0748 | 0.0995 | 57% |
| K–Cl | 3.323 | 1 | 0.0107 | 0.0236 | 0.0442 | 0.0654 | 0.0975 | 0.1297 | 45% |
| K–Cl | 3.416 | 1 | 0.0129 | 0.0315 | 0.0598 | 0.0888 | 0.1326 | 0.1765 | 20% |
| K–Cl | 3.471 | 1 | 0.0140 | 0.0358 | 0.0685 | 0.1019 | 0.1522 | 0.2026 | 17% |
| K–Cl | 3.544 | 1 | 0.0143 | 0.0372 | 0.0712 | 0.1059 | 0.1583 | 0.2108 | 14% |
| K–Cl | 3.787 | 1 | 0.0150 | 0.0450 | 0.0870 | 0.1297 | 0.1940 | 0.2583 | 8% |
| Ag–Cl | 2.563 | 1 | 0.0039 | 0.0054 | 0.0088 | 0.0126 | 0.0185 | 0.0244 | 88% |
| Ag–Cl | 2.567 | 1 | 0.0037 | 0.0054 | 0.0088 | 0.0127 | 0.0186 | 0.0246 | 84% |
| Ag–Cl | 2.575 | 1 | 0.0039 | 0.0052 | 0.0084 | 0.0120 | 0.0176 | 0.0233 | 87% |
| Ag–Cl | 2.611 | 1 | 0.0041 | 0.0059 | 0.0097 | 0.0140 | 0.0206 | 0.0273 | 84% |
| Ag–Cl | 2.621 | 1 | 0.0042 | 0.0065 | 0.0110 | 0.0158 | 0.0233 | 0.0309 | 86% |
| Ag–Cl | 2.645 | 1 | 0.0045 | 0.0075 | 0.0131 | 0.0190 | 0.0281 | 0.0373 | 80% |
| Ag–Cl | 2.792 | 1 | 0.0070 | 0.0156 | 0.0292 | 0.0431 | 0.0643 | 0.0855 | 72% |
| Ag–Cl | 2.825 | 1 | 0.0074 | 0.0170 | 0.0320 | 0.0473 | 0.0706 | 0.0939 | 62% |
| Ag–Cl | 3.104 | 1 | 0.0126 | 0.0409 | 0.0796 | 0.1188 | 0.1778 | 0.2369 | 11% |
| Ag–Cl | 3.288 | 1 | 0.0153 | 0.0528 | 0.1035 | 0.1546 | 0.2315 | 0.3085 | 0% |
| Ag–Cl | 3.435 | 1 | 0.0135 | 0.0441 | 0.0861 | 0.1285 | 0.1923 | 0.2562 | −1% |
| Sn–Cl | 2.352 | 1 | 0.0018 | 0.0019 | 0.0022 | 0.0027 | 0.0037 | 0.0048 | 97% |
| Sn–Cl | 2.353 | 1 | 0.0018 | 0.0019 | 0.0023 | 0.0029 | 0.0039 | 0.0050 | 94% |
| Sn–Cl | 2.356 | 1 | 0.0018 | 0.0019 | 0.0023 | 0.0029 | 0.0040 | 0.0051 | 95% |
| Sn–Cl | 2.379 | 1 | 0.0019 | 0.0020 | 0.0025 | 0.0032 | 0.0044 | 0.0057 | 94% |
| Sn–Cl | 2.380 | 1 | 0.0020 | 0.0021 | 0.0026 | 0.0033 | 0.0046 | 0.0060 | 96% |
| Sn–Cl | 2.381 | 1 | 0.0019 | 0.0020 | 0.0024 | 0.0031 | 0.0043 | 0.0055 | 95% |
| Sn–Cl | 2.386 | 1 | 0.0020 | 0.0021 | 0.0025 | 0.0033 | 0.0045 | 0.0058 | 93% |
| Sn–Cl | 2.390 | 1 | 0.0019 | 0.0021 | 0.0026 | 0.0033 | 0.0046 | 0.0059 | 93% |
| Sn–Cl | 2.391 | 1 | 0.0020 | 0.0021 | 0.0026 | 0.0034 | 0.0046 | 0.0060 | 94% |
| Sn–Cl | 2.393 | 1 | 0.0020 | 0.0021 | 0.0027 | 0.0035 | 0.0048 | 0.0063 | 94% |
| Sn–Cl | 2.400 | 1 | 0.0020 | 0.0021 | 0.0026 | 0.0034 | 0.0047 | 0.0061 | 93% |
| Sn–Cl | 2.407 | 1 | 0.0021 | 0.0022 | 0.0027 | 0.0035 | 0.0049 | 0.0064 | 94% |
| Sn–Cl | 2.407 | 1 | 0.0021 | 0.0022 | 0.0029 | 0.0037 | 0.0052 | 0.0067 | 93% |
| Sn–Cl | 2.413 | 1 | 0.0021 | 0.0023 | 0.0029 | 0.0038 | 0.0054 | 0.0070 | 94% |
| Sn–Cl | 2.419 | 1 | 0.0022 | 0.0023 | 0.0030 | 0.0039 | 0.0054 | 0.0070 | 93% |
| Sn–Cl | 2.421 | 1 | 0.0021 | 0.0022 | 0.0028 | 0.0036 | 0.0051 | 0.0066 | 94% |
| Sn–Cl | 2.423 | 1 | 0.0021 | 0.0023 | 0.0029 | 0.0038 | 0.0054 | 0.0070 | 93% |
| Sn–Cl | 2.427 | 1 | 0.0022 | 0.0023 | 0.0030 | 0.0040 | 0.0056 | 0.0072 | 93% |
| Sn–Cl | 2.428 | 1 | 0.0022 | 0.0024 | 0.0031 | 0.0042 | 0.0058 | 0.0076 | 93% |
| Sn–Cl | 2.431 | 1 | 0.0022 | 0.0024 | 0.0031 | 0.0040 | 0.0057 | 0.0074 | 92% |
| Sn–Cl | 2.433 | 1 | 0.0022 | 0.0024 | 0.0031 | 0.0041 | 0.0058 | 0.0075 | 94% |
| Sn–Cl | 2.438 | 1 | 0.0022 | 0.0024 | 0.0031 | 0.0042 | 0.0058 | 0.0076 | 92% |
| Sn–Cl | 2.450 | 1 | 0.0023 | 0.0025 | 0.0033 | 0.0043 | 0.0061 | 0.0079 | 90% |
| Sn–Cl | 2.525 | 1 | 0.0026 | 0.0031 | 0.0043 | 0.0059 | 0.0085 | 0.0112 | 90% |
| Sn–Cl | 2.533 | 1 | 0.0026 | 0.0029 | 0.0040 | 0.0054 | 0.0077 | 0.0101 | 92% |
| Sn–Cl | 2.550 | 1 | 0.0030 | 0.0039 | 0.0060 | 0.0084 | 0.0121 | 0.0160 | 85% |
| Sn–Cl | 2.614 | 1 | 0.0032 | 0.0041 | 0.0063 | 0.0089 | 0.0129 | 0.0170 | 89% |
| Au–Cl | 2.624 | 1 | 0.0038 | 0.0064 | 0.0110 | 0.0160 | 0.0236 | 0.0313 | 73% |
| Tl–Cl | 3.100 | 1 | 0.0045 | 0.0082 | 0.0147 | 0.0215 | 0.0319 | 0.0424 | 67% |
| Tl–Cl | 3.140 | 1 | 0.0055 | 0.0099 | 0.0178 | 0.0262 | 0.0389 | 0.0517 | 72% |
| Tl–Cl | 3.141 | 1 | 0.0051 | 0.0089 | 0.0159 | 0.0234 | 0.0347 | 0.0461 | 66% |
| Tl–Cl | 3.150 | 1 | 0.0047 | 0.0099 | 0.0181 | 0.0266 | 0.0395 | 0.0525 | 60% |
| Tl–Cl | 3.199 | 1 | 0.0057 | 0.0119 | 0.0221 | 0.0325 | 0.0484 | 0.0644 | 65% |
| Tl–Cl | 3.228 | 1 | 0.0054 | 0.0132 | 0.0247 | 0.0365 | 0.0545 | 0.0724 | 54% |
| Tl–Cl | 3.232 | 1 | 0.0064 | 0.0131 | 0.0244 | 0.0360 | 0.0536 | 0.0713 | 65% |
| Tl–Cl | 3.261 | 1 | 0.0059 | 0.0123 | 0.0228 | 0.0337 | 0.0501 | 0.0667 | 55% |
| Tl–Cl | 3.271 | 1 | 0.0060 | 0.0123 | 0.0226 | 0.0334 | 0.0497 | 0.0661 | 56% |
| Tl–Cl | 3.320 | 1 | 0.0072 | 0.0159 | 0.0300 | 0.0444 | 0.0662 | 0.0881 | 51% |
| Tl–Cl | 3.328 | 1 | 0.0072 | 0.0182 | 0.0346 | 0.0513 | 0.0766 | 0.1020 | 54% |
| Tl–Cl | 3.343 | 1 | 0.0072 | 0.0164 | 0.0310 | 0.0459 | 0.0685 | 0.0912 | 62% |
| Tl–Cl | 3.422 | 1 | 0.0081 | 0.0200 | 0.0380 | 0.0565 | 0.0843 | 0.1123 | 33% |
| Tl–Cl | 3.431 | 1 | 0.0080 | 0.0207 | 0.0396 | 0.0589 | 0.0880 | 0.1171 | 41% |
| Tl–Cl | 3.490 | 1 | 0.0095 | 0.0261 | 0.0504 | 0.0750 | 0.1121 | 0.1493 | 32% |
| Tl–Cl | 3.563 | 1 | 0.0119 | 0.0389 | 0.0759 | 0.1133 | 0.1695 | 0.2259 | 4% |
| Sn–Au | 2.564 | 1 | 0.0012 | 0.0015 | 0.0022 | 0.0031 | 0.0046 | 0.0060 | 92% |
| Sn–Au | 2.567 | 1 | 0.0013 | 0.0016 | 0.0025 | 0.0036 | 0.0052 | 0.0069 | 91% |
| Sn–Au | 2.611 | 1 | 0.0014 | 0.0019 | 0.0031 | 0.0044 | 0.0064 | 0.0084 | 89% |
| Sn–Au | 2.631 | 1 | 0.0014 | 0.0020 | 0.0032 | 0.0046 | 0.0068 | 0.0090 | 90% |
| Sn–Au | 2.641 | 1 | 0.0016 | 0.0023 | 0.0039 | 0.0056 | 0.0083 | 0.0110 | 87% |
| Sn–Au | 2.646 | 1 | 0.0016 | 0.0025 | 0.0042 | 0.0061 | 0.0091 | 0.0120 | 85% |
| Sn–Au | 2.653 | 1 | 0.0015 | 0.0021 | 0.0035 | 0.0051 | 0.0075 | 0.0099 | 88% |
| Sn–Au | 2.673 | 1 | 0.0017 | 0.0027 | 0.0047 | 0.0069 | 0.0102 | 0.0135 | 84% |
| Sn–Au | 2.679 | 1 | 0.0017 | 0.0027 | 0.0048 | 0.0069 | 0.0102 | 0.0135 | 84% |
| Sn–Au | 3.363 | 1 | 0.0036 | 0.0100 | 0.0193 | 0.0287 | 0.0429 | 0.0571 | 47% |
| Au–Au | 2.651 | 1 | 0.0012 | 0.0017 | 0.0029 | 0.0042 | 0.0062 | 0.0082 | 89% |

Where a shell is narrow, a measurement sees its thermal σ² and the static variance of its lengths added together. By kind, and split at any gap of over 0.2 Å, these are:

| Pair | Contacts in the primitive cell | Mean length (Å) | Static variance (Å²) | Thermal σ² at 20 K (Å²) | At 300 K | Range of lengths (Å) | Range of σ² at 300 K |
| --- | --- | --- | --- | --- | --- | --- | --- |
| K–Cl from 3.04 Å | 15 | 3.247 | 0.0188 | 0.0091 | 0.0479 | 3.044 to 3.544 | 0.0195 to 0.1059 |
| K–Cl from 3.79 Å | 1 | 3.787 | 0.0000 | 0.0150 | 0.1297 | 3.787 to 3.787 | 0.1297 to 0.1297 |
| Ag–Cl from 2.56 Å | 8 | 2.650 | 0.0092 | 0.0048 | 0.0221 | 2.563 to 2.825 | 0.0120 to 0.0473 |
| Ag–Cl from 3.10 Å | 3 | 3.276 | 0.0183 | 0.0138 | 0.1340 | 3.104 to 3.435 | 0.1188 to 0.1546 |
| Sn–Cl | 27 | 2.425 | 0.0038 | 0.0022 | 0.0041 | 2.352 to 2.614 | 0.0027 to 0.0089 |
| Au–Cl | 1 | 2.624 | 0.0000 | 0.0038 | 0.0160 | 2.624 to 2.624 | 0.0160 to 0.0160 |
| Tl–Cl | 16 | 3.289 | 0.0171 | 0.0068 | 0.0447 | 3.100 to 3.563 | 0.0215 to 0.1133 |
| Sn–Au from 2.56 Å | 9 | 2.629 | 0.0015 | 0.0015 | 0.0052 | 2.564 to 2.679 | 0.0031 to 0.0069 |
| Sn–Au from 3.36 Å | 1 | 3.363 | 0.0000 | 0.0036 | 0.0287 | 3.363 to 3.363 | 0.0287 to 0.0287 |
| Au–Au | 1 | 2.651 | 0.0000 | 0.0012 | 0.0042 | 2.651 to 2.651 | 0.0042 to 0.0042 |

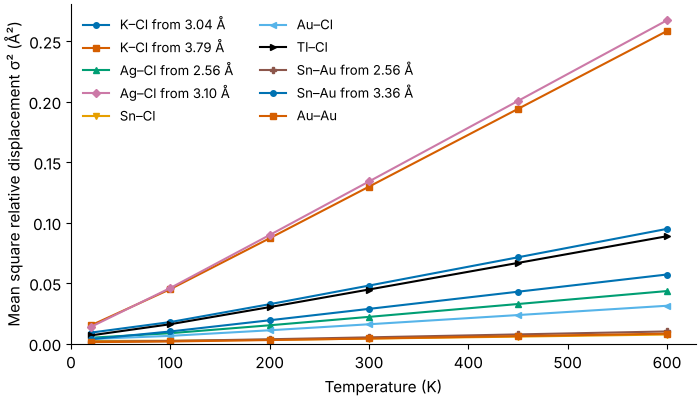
The mean σ² of each kind of near contact in S6. A stiff bond has a small value that rises slowly.

### Pair distribution

Every pair within 13.5 Å adds a Gaussian of variance σ² at its distance. With ρᵢⱼ(r) the pairs of two elements per Å and per atom, each counted from both of its atoms, ρ the atoms per Å³ and w an element's weight, G(r) = Σ wᵢ·wⱼ·ρᵢⱼ(r)/(⟨w⟩²·r) − 4πr·ρ. Here ρ = 1/28.861. For X-rays w is taken as the atomic number, and for neutrons it is the natural element's scattering length in pymatgen's table. At 300 K, in 1/Å²:

| r (Å) | X-rays | neutrons |
| --- | --- | --- |
| 1.20 | −0.52 | −0.52 |
| 1.30 | −0.57 | −0.57 |
| 1.40 | −0.61 | −0.61 |
| 1.50 | −0.65 | −0.65 |
| 1.60 | −0.70 | −0.70 |
| 1.70 | −0.74 | −0.74 |
| 1.80 | −0.78 | −0.78 |
| 1.90 | −0.83 | −0.83 |
| 2.00 | −0.87 | −0.87 |
| 2.10 | −0.91 | −0.91 |
| 2.20 | −0.94 | −0.94 |
| 2.30 | −0.30 | −0.27 |
| 2.40 | 1.29 | 1.35 |
| 2.50 | 1.03 | 0.30 |
| 2.60 | 2.74 | 0.06 |
| 2.70 | 1.48 | −0.40 |
| 2.80 | −0.58 | −0.88 |
| 2.90 | −0.91 | −0.89 |
| 3.00 | −0.75 | −0.68 |
| 3.10 | −0.52 | −0.38 |
| 3.20 | −0.35 | −0.05 |
| 3.30 | −0.23 | 0.42 |
| 3.40 | −0.14 | 1.06 |
| 3.50 | −0.11 | 1.54 |
| 3.60 | −0.16 | 1.51 |
| 3.70 | −0.25 | 1.11 |
| 3.80 | −0.28 | 0.72 |
| 3.90 | −0.21 | 0.47 |
| 4.00 | −0.04 | 0.34 |
| 4.10 | 0.20 | 0.25 |
| 4.20 | 0.39 | 0.17 |
| 4.30 | 0.47 | 0.07 |
| 4.40 | 0.39 | −0.08 |
| 4.50 | 0.21 | −0.25 |
| 4.60 | 0.04 | −0.38 |
| 4.70 | −0.03 | −0.44 |
| 4.80 | −0.05 | −0.50 |
| 4.90 | −0.13 | −0.59 |
| 5.00 | −0.17 | −0.66 |
| 5.10 | −0.04 | −0.66 |
| 5.20 | −0.09 | −0.64 |
| 5.30 | −0.24 | −0.60 |
| 5.40 | −0.24 | −0.48 |
| 5.50 | −0.17 | −0.32 |
| 5.60 | −0.08 | −0.13 |
| 5.70 | 0.03 | 0.07 |
| 5.80 | 0.11 | 0.26 |
| 5.90 | 0.15 | 0.41 |
| 6.00 | 0.13 | 0.48 |
| 6.10 | 0.07 | 0.49 |
| 6.20 | 0.01 | 0.45 |
| 6.30 | −0.05 | 0.39 |
| 6.40 | −0.09 | 0.31 |
| 6.50 | −0.14 | 0.23 |
| 6.60 | −0.18 | 0.15 |
| 6.70 | −0.19 | 0.09 |
| 6.80 | −0.16 | 0.05 |
| 6.90 | −0.11 | 0.06 |
| 7.00 | −0.06 | 0.08 |
| 7.10 | −0.02 | 0.11 |
| 7.20 | 0.01 | 0.13 |
| 7.30 | 0.03 | 0.12 |
| 7.40 | 0.02 | 0.09 |
| 7.50 | 0.01 | 0.04 |
| 7.60 | 0.01 | −0.03 |
| 7.70 | −0.02 | −0.12 |
| 7.80 | −0.08 | −0.22 |
| 7.90 | −0.10 | −0.29 |
| 8.00 | −0.07 | −0.32 |

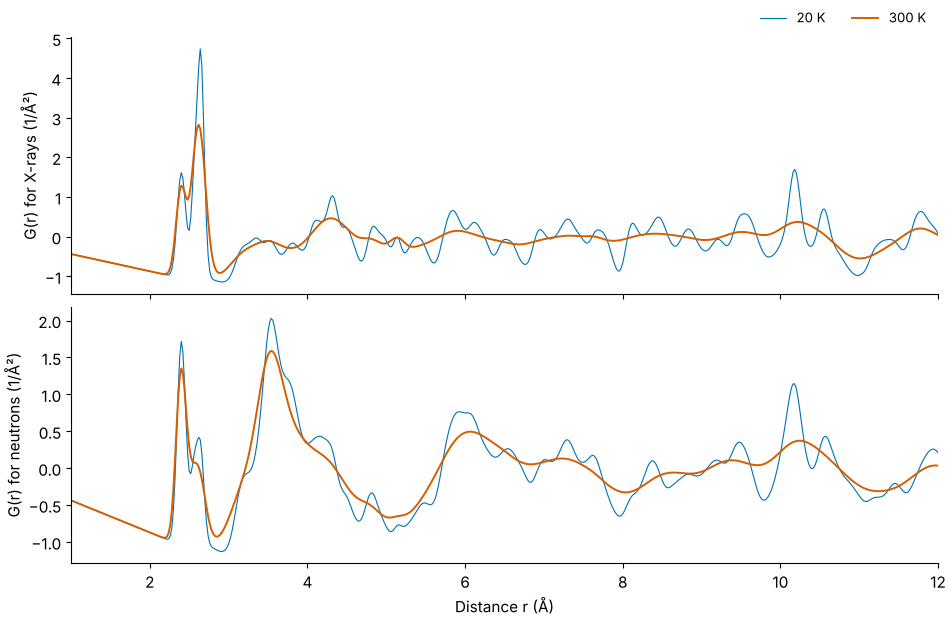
The reduced pair distribution function of S6 at 20 and 300 K, weighted for X-rays and for neutrons. The peaks' widths come from harmonic vibration alone, with no instrument's blur.

### Kinetic energies and isotopes

An atom's kinetic energy K is half of its share of every mode's energy, and its mean force constant is its mass times its mean square angular frequency. K exceeds the classical 3kT/2 by an amount that, when hot, goes as the force constant over the mass, so among one element's sites the stiffest draws the heavy isotopes most. Modes too soft to count elsewhere are given their classical energy here. For a nominal isotope one unit heavier than the element's mean mass m, whether or not it has one, ln β = (K/kT − 3/2)/(m + 1), to first order in the mass. For the first site below at 300 K that is (40.627/25.852 − 1.5)/(35.45 + 1) = 1.96×10⁻³. Between two phases at equilibrium the difference of their 1000 ln β is the vibrational part of the fractionation, per thousand. In the heaviest elements the nucleus's size matters more.

| Element | Atoms | Nearest neighbour (Å) | K at 20 K (meV) | K at 300 K | K at 600 K | Force constant (N/m) | 1000 ln β at 300 K | At 600 K |
| --- | --- | --- | --- | --- | --- | --- | --- | --- |
| Cl | 1 | 2.550 | 13.441 | 40.627 | 78.492 | 53 | 1.96 | 0.50 |
| Cl | 1 | 2.438 | 14.299 | 41.013 | 78.693 | 64 | 2.37 | 0.60 |
| Cl | 1 | 2.431 | 13.432 | 40.873 | 78.623 | 60 | 2.22 | 0.57 |
| Cl | 1 | 2.423 | 14.402 | 41.171 | 78.776 | 69 | 2.54 | 0.65 |
| Cl | 1 | 2.413 | 14.752 | 41.241 | 78.812 | 71 | 2.61 | 0.67 |
| Cl | 1 | 2.427 | 15.176 | 41.264 | 78.822 | 72 | 2.64 | 0.67 |
| Cl | 1 | 2.381 | 14.664 | 41.357 | 78.876 | 75 | 2.74 | 0.70 |
| Cl | 1 | 2.421 | 14.507 | 41.167 | 78.774 | 69 | 2.54 | 0.65 |
| Cl | 1 | 2.419 | 14.315 | 41.065 | 78.721 | 66 | 2.43 | 0.62 |
| Cl | 1 | 2.386 | 14.445 | 41.290 | 78.842 | 73 | 2.67 | 0.68 |
| Cl | 1 | 2.390 | 15.664 | 41.578 | 78.989 | 81 | 2.97 | 0.76 |
| Cl | 1 | 2.356 | 14.608 | 41.462 | 78.934 | 78 | 2.85 | 0.73 |
| Cl | 1 | 2.352 | 14.834 | 41.532 | 78.970 | 80 | 2.92 | 0.75 |
| Cl | 1 | 2.400 | 14.864 | 41.304 | 78.847 | 73 | 2.68 | 0.68 |
| Cl | 1 | 2.379 | 13.911 | 41.263 | 78.830 | 72 | 2.64 | 0.68 |
| Cl | 1 | 2.428 | 13.277 | 40.868 | 78.620 | 60 | 2.22 | 0.56 |
| Cl | 1 | 2.433 | 14.973 | 41.281 | 78.831 | 72 | 2.66 | 0.68 |
| Cl | 1 | 2.450 | 14.792 | 41.025 | 78.697 | 64 | 2.38 | 0.61 |
| Cl | 1 | 2.353 | 14.393 | 41.378 | 78.890 | 76 | 2.76 | 0.71 |
| Cl | 1 | 2.407 | 14.800 | 41.304 | 78.845 | 73 | 2.68 | 0.68 |
| Cl | 1 | 2.393 | 13.747 | 41.234 | 78.814 | 71 | 2.61 | 0.67 |
| Cl | 1 | 2.380 | 14.596 | 41.319 | 78.856 | 74 | 2.70 | 0.69 |
| Cl | 1 | 2.533 | 14.672 | 40.963 | 78.663 | 63 | 2.32 | 0.59 |
| Cl | 1 | 2.563 | 13.142 | 40.582 | 78.469 | 51 | 1.91 | 0.48 |
| Cl | 1 | 2.525 | 14.267 | 40.880 | 78.622 | 60 | 2.23 | 0.57 |
| Cl | 1 | 2.391 | 13.590 | 41.070 | 78.728 | 66 | 2.43 | 0.62 |
| Cl | 1 | 2.407 | 15.749 | 41.521 | 78.955 | 79 | 2.91 | 0.74 |
| K | 1 | 3.044 | 9.218 | 39.622 | 77.980 | 26 | 0.81 | 0.20 |
| K | 1 | 3.120 | 8.970 | 39.558 | 77.948 | 24 | 0.75 | 0.19 |
| Ag | 1 | 2.563 | 6.313 | 39.283 | 77.811 | 44 | 0.18 | 0.05 |
| Ag | 1 | 2.575 | 5.827 | 39.182 | 77.759 | 35 | 0.14 | 0.04 |
| Sn | 1 | 2.431 | 11.536 | 40.446 | 78.405 | 161 | 0.54 | 0.14 |
| Sn | 1 | 2.381 | 12.608 | 40.882 | 78.631 | 204 | 0.68 | 0.17 |
| Sn | 1 | 2.353 | 13.175 | 41.051 | 78.719 | 221 | 0.73 | 0.19 |
| Sn | 1 | 2.356 | 13.950 | 41.214 | 78.803 | 237 | 0.79 | 0.20 |
| Sn | 1 | 2.379 | 12.471 | 40.844 | 78.612 | 200 | 0.67 | 0.17 |
| Sn | 1 | 2.423 | 12.220 | 40.668 | 78.519 | 182 | 0.61 | 0.16 |
| Sn | 1 | 2.380 | 12.959 | 40.996 | 78.691 | 215 | 0.72 | 0.18 |
| Sn | 1 | 2.525 | 9.057 | 39.860 | 78.104 | 104 | 0.35 | 0.09 |
| Sn | 1 | 2.352 | 13.459 | 41.173 | 78.783 | 233 | 0.77 | 0.20 |
| Au | 1 | 2.611 | 7.632 | 39.412 | 77.875 | 100 | 0.12 | 0.03 |
| Au | 1 | 2.564 | 8.776 | 39.658 | 78.000 | 139 | 0.17 | 0.04 |
| Au | 1 | 2.567 | 7.694 | 39.479 | 77.909 | 111 | 0.14 | 0.03 |
| Tl | 1 | 3.100 | 4.396 | 38.942 | 77.638 | 27 | 0.03 | 0.01 |
| Tl | 1 | 3.140 | 4.171 | 38.919 | 77.626 | 23 | 0.03 | 0.01 |

## Limits

As a test, six supercells were drawn from the harmonic phonons' own distribution of displacements, with zero-point motion. This is the rms force that the harmonic constants miss in them, as a share of the whole, at the first of 100, 300 and 600 K where it passes 40%. The test's supercell is smaller than the phonons', and has harmonic constants of its own. A large share need not shift an element's mean frequency much.

| T (K) | All atoms of S6 | Cl | K | Ag | Sn | Au | Tl |
| --- | --- | --- | --- | --- | --- | --- | --- |
| 100 | 22% | 23% | 35% | 41% | 20% | 17% | 32% |
| 300 | 45% | 47% | 66% | 68% | 38% | 31% | 54% |

The motion is harmonic, so the peaks are symmetric. These values have no error bar of their own. With the force constants interpolated between the supercell's own wave vectors, S6 has imaginary modes down to 0.31i THz, which are left out of any sum that meets them. At q = (1/2, 1/2, 1/2) in the conventional cell's reciprocal axes, interpolation gives 0.30i THz, and a supercell that holds that wave vector gives 0.32i THz. So the structure may distort when cold, and values that hang on the lowest modes are unsure. In S6 45% of the rms force at 300 K isn't harmonic, so its values at that temperature and above are rough. For Ag in S6 41% of the rms force isn't harmonic at 100 K, so that element's motion is rough from there. No separate long-range electric term is added to the phonons, so the splitting of longitudinal from transverse optical modes is missing at Γ and rough near it. The Ag–Cl shell has no clear end, as the next distance after 3.435 Å is 3.784 Å.
